# Local structure and the atoms' vibrations: Ba12Zr2Ti2Si3Ge3Pb2O36, polymorph F1

The nominal charges in Ba12Zr2Ti2Si3Ge3Pb2O36 are Ba +2, Zr +4, Ti +4, Si +4, Ge +4, Pb +4 and O -2.

The phonons here are calculated in the learned interatomic potential that was used for the structure search.

Total scattering and X-ray absorption fine structure see distances between atoms, blurred by vibration. Neighbours tend to move together, so the blur is less than their separate motions would give. For two atoms joined by the unit vector d, the mean square relative displacement is σ² = d·U₁·d + d·U₂·d − 2⟨(d·u₁)(d·u₂)⟩, where U is an atom's own mean square displacement and the last term is summed over all the phonons with their phases.

Polymorph F1's values are those of ordering F1-1 (P1, 60 atoms) alone. It stands for 100% of the weight at 300 K, which is its own and that of any other orderings that weren't calculated and are assigned to it. It is periodic, so disorder among the sites isn't included.

## Polymorph F1

The phonons are the learned potential's, from a supercell of 2820 atoms and a mesh of 6×6×6 wave vectors. Distances are those of its static structure, with no thermal expansion.

### Near contacts

Each row is a set of contacts that symmetry makes equal, in the first shell of its two elements. Two elements are listed if their shortest distance is within 1.25 times the larger of their nearest-neighbour distances. A shell ends at the widest gap in their distances that begins within 1.35 times the shortest. σ² is in Å². The last column is the share of the two atoms' separate motion at 300 K that their moving together removes.

| Pair | Length (Å) | In the primitive cell | σ² at 20 K | σ² at 100 K | σ² at 200 K | σ² at 300 K | σ² at 450 K | σ² at 600 K | Correlation |
| --- | --- | --- | --- | --- | --- | --- | --- | --- | --- |
| Si–O | 1.598 | 1 | 0.0017 | 0.0017 | 0.0017 | 0.0018 | 0.0019 | 0.0021 | 84% |
| Si–O | 1.603 | 1 | 0.0017 | 0.0017 | 0.0018 | 0.0018 | 0.0020 | 0.0022 | 84% |
| Si–O | 1.604 | 1 | 0.0017 | 0.0017 | 0.0018 | 0.0018 | 0.0020 | 0.0022 | 83% |
| Si–O | 1.604 | 1 | 0.0017 | 0.0017 | 0.0018 | 0.0018 | 0.0020 | 0.0022 | 84% |
| Si–O | 1.604 | 1 | 0.0017 | 0.0017 | 0.0018 | 0.0018 | 0.0020 | 0.0022 | 82% |
| Si–O | 1.633 | 1 | 0.0019 | 0.0019 | 0.0019 | 0.0020 | 0.0022 | 0.0026 | 81% |
| Si–O | 1.662 | 1 | 0.0020 | 0.0020 | 0.0021 | 0.0022 | 0.0025 | 0.0028 | 75% |
| Si–O | 1.662 | 1 | 0.0020 | 0.0020 | 0.0021 | 0.0022 | 0.0025 | 0.0028 | 73% |
| Si–O | 1.664 | 1 | 0.0020 | 0.0020 | 0.0021 | 0.0022 | 0.0025 | 0.0029 | 75% |
| Si–O | 1.667 | 1 | 0.0020 | 0.0020 | 0.0021 | 0.0022 | 0.0025 | 0.0029 | 71% |
| Si–O | 1.667 | 1 | 0.0021 | 0.0021 | 0.0021 | 0.0022 | 0.0025 | 0.0029 | 73% |
| Si–O | 1.671 | 1 | 0.0021 | 0.0021 | 0.0021 | 0.0022 | 0.0026 | 0.0030 | 72% |
| Ti–O | 1.755 | 1 | 0.0019 | 0.0019 | 0.0020 | 0.0021 | 0.0024 | 0.0029 | 81% |
| Ti–O | 1.763 | 1 | 0.0019 | 0.0020 | 0.0020 | 0.0022 | 0.0026 | 0.0030 | 85% |
| Ti–O | 1.771 | 1 | 0.0020 | 0.0020 | 0.0021 | 0.0022 | 0.0026 | 0.0031 | 82% |
| Ti–O | 1.776 | 1 | 0.0020 | 0.0020 | 0.0021 | 0.0023 | 0.0027 | 0.0032 | 82% |
| Ti–O | 1.998 | 1 | 0.0031 | 0.0033 | 0.0038 | 0.0047 | 0.0062 | 0.0079 | 50% |
| Ti–O | 2.012 | 1 | 0.0032 | 0.0034 | 0.0040 | 0.0050 | 0.0066 | 0.0084 | 46% |
| Ti–O | 2.013 | 1 | 0.0032 | 0.0034 | 0.0040 | 0.0049 | 0.0066 | 0.0083 | 46% |
| Ti–O | 2.018 | 1 | 0.0033 | 0.0034 | 0.0041 | 0.0051 | 0.0068 | 0.0086 | 46% |
| Ge–O | 1.718 | 1 | 0.0016 | 0.0016 | 0.0017 | 0.0018 | 0.0020 | 0.0023 | 82% |
| Ge–O | 1.718 | 1 | 0.0016 | 0.0016 | 0.0017 | 0.0018 | 0.0020 | 0.0023 | 83% |
| Ge–O | 1.721 | 1 | 0.0017 | 0.0017 | 0.0017 | 0.0018 | 0.0020 | 0.0023 | 82% |
| Ge–O | 1.749 | 1 | 0.0018 | 0.0018 | 0.0018 | 0.0020 | 0.0023 | 0.0027 | 79% |
| Ge–O | 1.751 | 1 | 0.0018 | 0.0018 | 0.0018 | 0.0020 | 0.0023 | 0.0027 | 79% |
| Ge–O | 1.755 | 1 | 0.0018 | 0.0018 | 0.0019 | 0.0020 | 0.0024 | 0.0028 | 78% |
| Ge–O | 1.786 | 1 | 0.0018 | 0.0019 | 0.0020 | 0.0022 | 0.0026 | 0.0032 | 72% |
| Ge–O | 1.794 | 1 | 0.0019 | 0.0019 | 0.0020 | 0.0023 | 0.0027 | 0.0033 | 71% |
| Ge–O | 1.794 | 1 | 0.0019 | 0.0019 | 0.0021 | 0.0023 | 0.0028 | 0.0033 | 71% |
| Ge–O | 1.799 | 1 | 0.0020 | 0.0020 | 0.0021 | 0.0024 | 0.0029 | 0.0035 | 74% |
| Ge–O | 1.801 | 1 | 0.0020 | 0.0020 | 0.0021 | 0.0024 | 0.0029 | 0.0035 | 72% |
| Ge–O | 1.806 | 1 | 0.0020 | 0.0020 | 0.0022 | 0.0025 | 0.0030 | 0.0037 | 73% |
| Zr–O | 2.054 | 1 | 0.0021 | 0.0022 | 0.0025 | 0.0029 | 0.0037 | 0.0046 | 58% |
| Zr–O | 2.056 | 1 | 0.0024 | 0.0025 | 0.0028 | 0.0034 | 0.0044 | 0.0055 | 55% |
| Zr–O | 2.060 | 1 | 0.0021 | 0.0022 | 0.0025 | 0.0030 | 0.0038 | 0.0048 | 57% |
| Zr–O | 2.064 | 1 | 0.0025 | 0.0026 | 0.0029 | 0.0035 | 0.0045 | 0.0057 | 56% |
| Zr–O | 2.069 | 1 | 0.0025 | 0.0026 | 0.0030 | 0.0036 | 0.0047 | 0.0058 | 56% |
| Zr–O | 2.071 | 1 | 0.0025 | 0.0026 | 0.0030 | 0.0036 | 0.0047 | 0.0059 | 54% |
| Zr–O | 2.072 | 1 | 0.0022 | 0.0022 | 0.0026 | 0.0031 | 0.0039 | 0.0049 | 56% |
| Zr–O | 2.082 | 1 | 0.0023 | 0.0024 | 0.0028 | 0.0033 | 0.0043 | 0.0054 | 58% |
| Zr–O | 2.089 | 1 | 0.0023 | 0.0024 | 0.0028 | 0.0034 | 0.0045 | 0.0056 | 55% |
| Zr–O | 2.089 | 1 | 0.0023 | 0.0024 | 0.0028 | 0.0034 | 0.0045 | 0.0056 | 57% |
| Zr–O | 2.093 | 1 | 0.0022 | 0.0023 | 0.0027 | 0.0032 | 0.0042 | 0.0052 | 54% |
| Zr–O | 2.118 | 1 | 0.0023 | 0.0025 | 0.0030 | 0.0036 | 0.0048 | 0.0060 | 51% |
| Ba–O | 2.606 | 1 | 0.0038 | 0.0043 | 0.0059 | 0.0078 | 0.0111 | 0.0144 | 46% |
| Ba–O | 2.618 | 1 | 0.0038 | 0.0044 | 0.0060 | 0.0081 | 0.0114 | 0.0148 | 45% |
| Ba–O | 2.624 | 1 | 0.0038 | 0.0044 | 0.0061 | 0.0081 | 0.0115 | 0.0150 | 44% |
| Ba–O | 2.643 | 1 | 0.0038 | 0.0046 | 0.0066 | 0.0090 | 0.0128 | 0.0167 | 39% |
| Ba–O | 2.659 | 1 | 0.0044 | 0.0050 | 0.0070 | 0.0094 | 0.0133 | 0.0174 | 44% |
| Ba–O | 2.673 | 1 | 0.0042 | 0.0051 | 0.0075 | 0.0104 | 0.0148 | 0.0195 | 41% |
| Ba–O | 2.676 | 1 | 0.0043 | 0.0053 | 0.0080 | 0.0110 | 0.0159 | 0.0208 | 43% |
| Ba–O | 2.679 | 1 | 0.0043 | 0.0052 | 0.0077 | 0.0107 | 0.0153 | 0.0200 | 40% |
| Ba–O | 2.680 | 1 | 0.0046 | 0.0052 | 0.0073 | 0.0098 | 0.0140 | 0.0183 | 42% |
| Ba–O | 2.686 | 1 | 0.0044 | 0.0050 | 0.0069 | 0.0092 | 0.0131 | 0.0171 | 41% |
| Ba–O | 2.689 | 1 | 0.0046 | 0.0053 | 0.0074 | 0.0101 | 0.0144 | 0.0188 | 41% |
| Ba–O | 2.690 | 1 | 0.0044 | 0.0054 | 0.0081 | 0.0112 | 0.0162 | 0.0212 | 41% |
| Ba–O | 2.694 | 1 | 0.0046 | 0.0053 | 0.0074 | 0.0100 | 0.0143 | 0.0187 | 42% |
| Ba–O | 2.698 | 1 | 0.0049 | 0.0056 | 0.0081 | 0.0111 | 0.0159 | 0.0208 | 34% |
| Ba–O | 2.704 | 1 | 0.0046 | 0.0052 | 0.0073 | 0.0099 | 0.0141 | 0.0185 | 39% |
| Ba–O | 2.704 | 1 | 0.0046 | 0.0052 | 0.0073 | 0.0099 | 0.0140 | 0.0184 | 40% |
| Ba–O | 2.708 | 1 | 0.0045 | 0.0051 | 0.0073 | 0.0098 | 0.0140 | 0.0184 | 34% |
| Ba–O | 2.709 | 1 | 0.0049 | 0.0056 | 0.0081 | 0.0110 | 0.0158 | 0.0207 | 35% |
| Ba–O | 2.710 | 1 | 0.0045 | 0.0053 | 0.0075 | 0.0102 | 0.0146 | 0.0191 | 34% |
| Ba–O | 2.714 | 1 | 0.0046 | 0.0053 | 0.0074 | 0.0100 | 0.0143 | 0.0187 | 38% |
| Ba–O | 2.718 | 1 | 0.0050 | 0.0059 | 0.0086 | 0.0119 | 0.0171 | 0.0224 | 35% |
| Ba–O | 2.727 | 1 | 0.0046 | 0.0054 | 0.0079 | 0.0108 | 0.0154 | 0.0202 | 31% |
| Ba–O | 2.732 | 1 | 0.0051 | 0.0060 | 0.0087 | 0.0120 | 0.0173 | 0.0227 | 32% |
| Ba–O | 2.737 | 1 | 0.0046 | 0.0055 | 0.0081 | 0.0111 | 0.0159 | 0.0209 | 34% |
| Ba–O | 2.738 | 1 | 0.0045 | 0.0052 | 0.0073 | 0.0100 | 0.0142 | 0.0186 | 31% |
| Ba–O | 2.740 | 1 | 0.0045 | 0.0052 | 0.0073 | 0.0099 | 0.0141 | 0.0185 | 31% |
| Ba–O | 2.744 | 1 | 0.0046 | 0.0054 | 0.0076 | 0.0103 | 0.0147 | 0.0193 | 27% |
| Ba–O | 2.745 | 1 | 0.0044 | 0.0052 | 0.0073 | 0.0099 | 0.0141 | 0.0185 | 27% |
| Ba–O | 2.754 | 1 | 0.0045 | 0.0056 | 0.0083 | 0.0115 | 0.0165 | 0.0217 | 29% |
| Ba–O | 2.757 | 1 | 0.0048 | 0.0057 | 0.0083 | 0.0115 | 0.0165 | 0.0216 | 28% |
| Ba–O | 2.770 | 1 | 0.0048 | 0.0056 | 0.0080 | 0.0109 | 0.0156 | 0.0204 | 32% |
| Ba–O | 2.771 | 1 | 0.0049 | 0.0060 | 0.0089 | 0.0123 | 0.0177 | 0.0233 | 28% |
| Ba–O | 2.776 | 1 | 0.0049 | 0.0060 | 0.0089 | 0.0123 | 0.0178 | 0.0233 | 27% |
| Ba–O | 2.787 | 1 | 0.0049 | 0.0057 | 0.0083 | 0.0113 | 0.0163 | 0.0213 | 28% |
| Ba–O | 2.792 | 1 | 0.0048 | 0.0057 | 0.0081 | 0.0112 | 0.0160 | 0.0210 | 27% |
| Ba–O | 2.798 | 1 | 0.0048 | 0.0057 | 0.0082 | 0.0113 | 0.0162 | 0.0213 | 30% |
| Ba–O | 2.813 | 1 | 0.0054 | 0.0065 | 0.0098 | 0.0136 | 0.0196 | 0.0258 | 28% |
| Ba–O | 2.821 | 1 | 0.0051 | 0.0061 | 0.0088 | 0.0122 | 0.0175 | 0.0230 | 29% |
| Ba–O | 2.828 | 1 | 0.0056 | 0.0068 | 0.0103 | 0.0144 | 0.0208 | 0.0274 | 26% |
| Ba–O | 2.830 | 1 | 0.0050 | 0.0059 | 0.0086 | 0.0119 | 0.0171 | 0.0225 | 32% |
| Ba–O | 2.832 | 1 | 0.0055 | 0.0067 | 0.0100 | 0.0140 | 0.0202 | 0.0266 | 26% |
| Ba–O | 2.837 | 1 | 0.0051 | 0.0066 | 0.0102 | 0.0143 | 0.0207 | 0.0272 | 22% |
| Ba–O | 2.840 | 1 | 0.0056 | 0.0069 | 0.0105 | 0.0147 | 0.0213 | 0.0280 | 23% |
| Ba–O | 2.848 | 1 | 0.0058 | 0.0072 | 0.0111 | 0.0156 | 0.0227 | 0.0299 | 23% |
| Ba–O | 2.849 | 1 | 0.0056 | 0.0069 | 0.0104 | 0.0145 | 0.0210 | 0.0276 | 25% |
| Ba–O | 2.850 | 1 | 0.0054 | 0.0065 | 0.0097 | 0.0135 | 0.0196 | 0.0257 | 29% |
| Ba–O | 2.854 | 1 | 0.0053 | 0.0064 | 0.0095 | 0.0132 | 0.0190 | 0.0250 | 30% |
| Ba–O | 2.856 | 1 | 0.0055 | 0.0074 | 0.0117 | 0.0164 | 0.0239 | 0.0315 | 21% |
| Ba–O | 2.857 | 1 | 0.0054 | 0.0072 | 0.0113 | 0.0159 | 0.0231 | 0.0305 | 21% |
| Ba–O | 2.861 | 1 | 0.0052 | 0.0068 | 0.0106 | 0.0148 | 0.0215 | 0.0282 | 19% |
| Ba–O | 2.862 | 1 | 0.0054 | 0.0065 | 0.0098 | 0.0136 | 0.0196 | 0.0258 | 29% |
| Ba–O | 2.872 | 1 | 0.0056 | 0.0075 | 0.0119 | 0.0168 | 0.0244 | 0.0322 | 19% |
| Ba–O | 2.873 | 1 | 0.0058 | 0.0073 | 0.0112 | 0.0157 | 0.0229 | 0.0301 | 18% |
| Ba–O | 2.889 | 1 | 0.0056 | 0.0069 | 0.0105 | 0.0146 | 0.0212 | 0.0279 | 22% |
| Ba–O | 2.890 | 1 | 0.0061 | 0.0079 | 0.0124 | 0.0175 | 0.0255 | 0.0336 | 16% |
| Ba–O | 2.903 | 1 | 0.0055 | 0.0068 | 0.0103 | 0.0144 | 0.0208 | 0.0274 | 25% |
| Ba–O | 2.904 | 1 | 0.0056 | 0.0071 | 0.0108 | 0.0150 | 0.0218 | 0.0287 | 17% |
| Ba–O | 2.905 | 1 | 0.0057 | 0.0072 | 0.0110 | 0.0154 | 0.0224 | 0.0294 | 16% |
| Ba–O | 2.913 | 1 | 0.0050 | 0.0064 | 0.0097 | 0.0135 | 0.0195 | 0.0257 | 15% |
| Ba–O | 2.918 | 1 | 0.0055 | 0.0077 | 0.0122 | 0.0173 | 0.0251 | 0.0332 | 9% |
| Ba–O | 2.920 | 1 | 0.0055 | 0.0077 | 0.0123 | 0.0174 | 0.0253 | 0.0334 | 9% |
| Ba–O | 2.920 | 1 | 0.0049 | 0.0063 | 0.0094 | 0.0131 | 0.0189 | 0.0249 | 13% |
| Ba–O | 2.926 | 1 | 0.0051 | 0.0065 | 0.0099 | 0.0138 | 0.0199 | 0.0262 | 16% |
| Ba–O | 2.928 | 1 | 0.0058 | 0.0073 | 0.0113 | 0.0159 | 0.0231 | 0.0304 | 23% |
| Ba–O | 2.929 | 1 | 0.0056 | 0.0078 | 0.0123 | 0.0174 | 0.0254 | 0.0335 | 12% |
| Ba–O | 2.931 | 1 | 0.0051 | 0.0066 | 0.0100 | 0.0140 | 0.0202 | 0.0266 | 14% |
| Ba–O | 2.931 | 1 | 0.0060 | 0.0079 | 0.0124 | 0.0175 | 0.0256 | 0.0337 | 18% |
| Ba–O | 2.931 | 1 | 0.0069 | 0.0097 | 0.0160 | 0.0229 | 0.0336 | 0.0444 | 24% |
| Ba–O | 2.932 | 1 | 0.0058 | 0.0083 | 0.0134 | 0.0191 | 0.0279 | 0.0369 | 9% |
| Ba–O | 2.947 | 1 | 0.0071 | 0.0100 | 0.0166 | 0.0238 | 0.0350 | 0.0463 | 22% |
| Ba–O | 2.952 | 1 | 0.0052 | 0.0067 | 0.0102 | 0.0143 | 0.0206 | 0.0272 | 15% |
| Ba–O | 2.957 | 1 | 0.0060 | 0.0080 | 0.0126 | 0.0178 | 0.0259 | 0.0342 | 19% |
| Ba–O | 2.958 | 1 | 0.0070 | 0.0102 | 0.0170 | 0.0244 | 0.0358 | 0.0474 | 14% |
| Ba–O | 2.963 | 1 | 0.0051 | 0.0065 | 0.0098 | 0.0136 | 0.0197 | 0.0259 | 13% |
| Ba–O | 2.967 | 1 | 0.0073 | 0.0110 | 0.0185 | 0.0266 | 0.0392 | 0.0519 | 12% |
| Ba–O | 2.973 | 1 | 0.0058 | 0.0074 | 0.0115 | 0.0162 | 0.0235 | 0.0310 | 18% |
| Ba–O | 2.974 | 1 | 0.0060 | 0.0078 | 0.0122 | 0.0172 | 0.0250 | 0.0330 | 17% |
| Ba–O | 2.976 | 1 | 0.0056 | 0.0069 | 0.0105 | 0.0147 | 0.0213 | 0.0281 | 21% |
| Ba–O | 2.976 | 1 | 0.0051 | 0.0066 | 0.0099 | 0.0139 | 0.0200 | 0.0264 | 12% |
| Ba–O | 2.978 | 1 | 0.0053 | 0.0066 | 0.0099 | 0.0138 | 0.0200 | 0.0263 | 24% |
| Ba–O | 2.978 | 1 | 0.0052 | 0.0068 | 0.0104 | 0.0146 | 0.0211 | 0.0278 | 7% |
| Ba–O | 2.979 | 1 | 0.0059 | 0.0078 | 0.0124 | 0.0176 | 0.0256 | 0.0338 | 17% |
| Ba–O | 2.985 | 1 | 0.0061 | 0.0081 | 0.0127 | 0.0180 | 0.0263 | 0.0347 | 16% |
| Ba–O | 2.985 | 1 | 0.0064 | 0.0087 | 0.0141 | 0.0201 | 0.0294 | 0.0388 | 15% |
| Ba–O | 2.994 | 1 | 0.0064 | 0.0098 | 0.0164 | 0.0236 | 0.0346 | 0.0458 | 3% |
| Ba–O | 2.996 | 1 | 0.0050 | 0.0062 | 0.0092 | 0.0128 | 0.0185 | 0.0243 | 19% |
| Ba–O | 2.998 | 1 | 0.0051 | 0.0064 | 0.0096 | 0.0134 | 0.0193 | 0.0254 | 13% |
| Ba–O | 3.001 | 1 | 0.0061 | 0.0089 | 0.0145 | 0.0206 | 0.0302 | 0.0399 | 9% |
| Ba–O | 3.007 | 1 | 0.0066 | 0.0094 | 0.0152 | 0.0218 | 0.0319 | 0.0422 | 9% |
| Ba–O | 3.009 | 1 | 0.0057 | 0.0072 | 0.0110 | 0.0155 | 0.0225 | 0.0296 | 19% |
| Ba–O | 3.010 | 1 | 0.0065 | 0.0091 | 0.0147 | 0.0209 | 0.0306 | 0.0404 | 8% |
| Ba–O | 3.011 | 1 | 0.0065 | 0.0097 | 0.0160 | 0.0230 | 0.0338 | 0.0446 | 2% |
| Ba–O | 3.013 | 1 | 0.0057 | 0.0081 | 0.0130 | 0.0185 | 0.0269 | 0.0356 | 8% |
| Ba–O | 3.015 | 1 | 0.0064 | 0.0092 | 0.0150 | 0.0215 | 0.0315 | 0.0416 | 11% |
| Ba–O | 3.027 | 1 | 0.0059 | 0.0076 | 0.0119 | 0.0167 | 0.0243 | 0.0320 | 2% |
| Ba–O | 3.028 | 1 | 0.0059 | 0.0077 | 0.0120 | 0.0169 | 0.0246 | 0.0324 | 2% |
| Ba–O | 3.029 | 1 | 0.0059 | 0.0087 | 0.0142 | 0.0203 | 0.0296 | 0.0392 | 5% |
| Ba–O | 3.031 | 1 | 0.0066 | 0.0093 | 0.0151 | 0.0215 | 0.0315 | 0.0416 | 7% |
| Ba–O | 3.032 | 1 | 0.0067 | 0.0098 | 0.0163 | 0.0234 | 0.0343 | 0.0454 | 9% |
| Ba–O | 3.034 | 1 | 0.0053 | 0.0067 | 0.0102 | 0.0142 | 0.0206 | 0.0271 | 12% |
| Ba–O | 3.041 | 1 | 0.0059 | 0.0077 | 0.0120 | 0.0169 | 0.0246 | 0.0325 | 16% |
| Ba–O | 3.041 | 1 | 0.0057 | 0.0082 | 0.0132 | 0.0187 | 0.0273 | 0.0360 | 5% |
| Ba–O | 3.048 | 1 | 0.0063 | 0.0089 | 0.0145 | 0.0207 | 0.0303 | 0.0400 | 7% |
| Ba–O | 3.049 | 1 | 0.0067 | 0.0103 | 0.0173 | 0.0248 | 0.0365 | 0.0483 | −2% |
| Ba–O | 3.050 | 1 | 0.0062 | 0.0083 | 0.0132 | 0.0187 | 0.0273 | 0.0360 | 3% |
| Ba–O | 3.051 | 1 | 0.0053 | 0.0069 | 0.0105 | 0.0147 | 0.0213 | 0.0281 | 10% |
| Ba–O | 3.054 | 1 | 0.0067 | 0.0103 | 0.0173 | 0.0249 | 0.0366 | 0.0484 | −2% |
| Ba–O | 3.073 | 1 | 0.0061 | 0.0083 | 0.0132 | 0.0187 | 0.0273 | 0.0360 | 1% |
| Ba–O | 3.075 | 1 | 0.0063 | 0.0086 | 0.0138 | 0.0197 | 0.0288 | 0.0380 | −1% |
| Ba–O | 3.085 | 1 | 0.0074 | 0.0110 | 0.0185 | 0.0266 | 0.0392 | 0.0519 | 9% |
| Ba–O | 3.094 | 1 | 0.0063 | 0.0097 | 0.0161 | 0.0230 | 0.0338 | 0.0447 | 0% |
| Ba–O | 3.095 | 1 | 0.0062 | 0.0086 | 0.0138 | 0.0196 | 0.0287 | 0.0379 | −2% |
| Ba–O | 3.097 | 1 | 0.0062 | 0.0093 | 0.0154 | 0.0220 | 0.0322 | 0.0426 | 3% |
| Ba–O | 3.100 | 1 | 0.0079 | 0.0128 | 0.0220 | 0.0319 | 0.0471 | 0.0625 | −1% |
| Ba–O | 3.101 | 1 | 0.0080 | 0.0129 | 0.0223 | 0.0323 | 0.0477 | 0.0632 | −1% |
| Ba–O | 3.104 | 1 | 0.0060 | 0.0079 | 0.0124 | 0.0175 | 0.0255 | 0.0336 | 0% |
| Ba–O | 3.109 | 1 | 0.0072 | 0.0108 | 0.0180 | 0.0260 | 0.0382 | 0.0506 | 7% |
| Ba–O | 3.129 | 1 | 0.0072 | 0.0112 | 0.0190 | 0.0275 | 0.0405 | 0.0536 | −1% |
| Ba–O | 3.130 | 1 | 0.0062 | 0.0093 | 0.0154 | 0.0221 | 0.0323 | 0.0428 | −2% |
| Ba–O | 3.153 | 1 | 0.0071 | 0.0107 | 0.0179 | 0.0258 | 0.0379 | 0.0502 | −3% |
| Ba–O | 3.154 | 1 | 0.0058 | 0.0078 | 0.0122 | 0.0172 | 0.0250 | 0.0330 | −1% |
| Ba–O | 3.165 | 1 | 0.0069 | 0.0108 | 0.0183 | 0.0264 | 0.0389 | 0.0515 | −2% |
| Ba–O | 3.204 | 1 | 0.0069 | 0.0103 | 0.0170 | 0.0244 | 0.0359 | 0.0475 | −7% |
| Ba–O | 3.207 | 1 | 0.0069 | 0.0101 | 0.0167 | 0.0240 | 0.0353 | 0.0467 | −7% |
| Ba–O | 3.227 | 1 | 0.0068 | 0.0102 | 0.0170 | 0.0244 | 0.0358 | 0.0474 | −4% |
| Ba–O | 3.227 | 1 | 0.0066 | 0.0097 | 0.0160 | 0.0230 | 0.0337 | 0.0446 | −3% |
| Ba–O | 3.253 | 1 | 0.0062 | 0.0093 | 0.0154 | 0.0221 | 0.0324 | 0.0428 | −6% |
| Ba–O | 3.289 | 1 | 0.0058 | 0.0078 | 0.0123 | 0.0174 | 0.0254 | 0.0334 | 1% |
| Ba–O | 3.294 | 1 | 0.0059 | 0.0086 | 0.0141 | 0.0201 | 0.0295 | 0.0389 | −2% |
| Ba–O | 3.315 | 1 | 0.0059 | 0.0080 | 0.0127 | 0.0180 | 0.0263 | 0.0347 | 0% |
| Ba–O | 3.316 | 1 | 0.0070 | 0.0106 | 0.0177 | 0.0255 | 0.0374 | 0.0495 | −10% |
| Ba–O | 3.328 | 1 | 0.0062 | 0.0091 | 0.0150 | 0.0215 | 0.0315 | 0.0416 | −4% |
| Ba–O | 3.330 | 1 | 0.0055 | 0.0072 | 0.0113 | 0.0159 | 0.0231 | 0.0304 | 5% |
| Ba–O | 3.333 | 1 | 0.0060 | 0.0087 | 0.0143 | 0.0204 | 0.0299 | 0.0395 | −2% |
| Ba–O | 3.347 | 1 | 0.0058 | 0.0080 | 0.0127 | 0.0179 | 0.0261 | 0.0345 | 1% |
| Ba–O | 3.393 | 1 | 0.0067 | 0.0100 | 0.0165 | 0.0236 | 0.0347 | 0.0459 | −9% |
| Ba–O | 3.414 | 1 | 0.0057 | 0.0079 | 0.0125 | 0.0176 | 0.0257 | 0.0339 | 5% |
| Ba–O | 3.416 | 1 | 0.0065 | 0.0095 | 0.0157 | 0.0225 | 0.0329 | 0.0435 | −6% |
| Ba–O | 3.421 | 1 | 0.0057 | 0.0080 | 0.0127 | 0.0180 | 0.0263 | 0.0347 | 5% |
| Ba–O | 3.422 | 1 | 0.0062 | 0.0091 | 0.0150 | 0.0214 | 0.0313 | 0.0414 | −3% |
| Ba–O | 3.424 | 1 | 0.0065 | 0.0097 | 0.0160 | 0.0230 | 0.0337 | 0.0446 | −6% |
| Ba–O | 3.447 | 1 | 0.0055 | 0.0077 | 0.0122 | 0.0172 | 0.0250 | 0.0330 | 6% |
| Ba–O | 3.452 | 1 | 0.0057 | 0.0081 | 0.0130 | 0.0184 | 0.0269 | 0.0355 | 6% |
| Pb–O | 2.120 | 1 | 0.0022 | 0.0023 | 0.0027 | 0.0032 | 0.0041 | 0.0052 | 59% |
| Pb–O | 2.122 | 1 | 0.0022 | 0.0023 | 0.0027 | 0.0032 | 0.0042 | 0.0053 | 59% |
| Pb–O | 2.129 | 1 | 0.0024 | 0.0025 | 0.0029 | 0.0035 | 0.0046 | 0.0058 | 55% |
| Pb–O | 2.130 | 1 | 0.0024 | 0.0025 | 0.0029 | 0.0035 | 0.0046 | 0.0058 | 56% |
| Pb–O | 2.132 | 1 | 0.0022 | 0.0024 | 0.0027 | 0.0033 | 0.0043 | 0.0054 | 54% |
| Pb–O | 2.134 | 1 | 0.0023 | 0.0024 | 0.0028 | 0.0033 | 0.0043 | 0.0055 | 54% |
| Pb–O | 2.134 | 1 | 0.0024 | 0.0026 | 0.0030 | 0.0036 | 0.0047 | 0.0060 | 54% |
| Pb–O | 2.141 | 1 | 0.0025 | 0.0026 | 0.0031 | 0.0037 | 0.0049 | 0.0062 | 54% |
| Pb–O | 2.159 | 1 | 0.0021 | 0.0022 | 0.0027 | 0.0034 | 0.0045 | 0.0057 | 56% |
| Pb–O | 2.173 | 1 | 0.0021 | 0.0023 | 0.0029 | 0.0036 | 0.0047 | 0.0060 | 54% |
| Pb–O | 2.182 | 1 | 0.0021 | 0.0023 | 0.0029 | 0.0037 | 0.0049 | 0.0062 | 51% |
| Pb–O | 2.186 | 1 | 0.0022 | 0.0024 | 0.0030 | 0.0037 | 0.0050 | 0.0063 | 50% |
| Ba–Si | 3.213 | 1 | 0.0023 | 0.0029 | 0.0044 | 0.0060 | 0.0086 | 0.0113 | 44% |
| Ba–Si | 3.297 | 1 | 0.0025 | 0.0033 | 0.0051 | 0.0071 | 0.0102 | 0.0134 | 43% |
| Ba–Si | 3.312 | 1 | 0.0025 | 0.0032 | 0.0049 | 0.0068 | 0.0098 | 0.0129 | 38% |
| Ba–Si | 3.315 | 1 | 0.0026 | 0.0035 | 0.0054 | 0.0076 | 0.0110 | 0.0144 | 35% |
| Ba–Si | 3.316 | 1 | 0.0025 | 0.0034 | 0.0052 | 0.0073 | 0.0105 | 0.0138 | 41% |
| Ba–Si | 3.342 | 1 | 0.0023 | 0.0028 | 0.0041 | 0.0055 | 0.0079 | 0.0103 | 44% |
| Ba–Si | 3.350 | 1 | 0.0026 | 0.0036 | 0.0057 | 0.0081 | 0.0117 | 0.0154 | 33% |
| Ba–Si | 3.352 | 1 | 0.0023 | 0.0029 | 0.0043 | 0.0059 | 0.0084 | 0.0110 | 42% |
| Ba–Si | 3.374 | 1 | 0.0024 | 0.0030 | 0.0046 | 0.0063 | 0.0090 | 0.0118 | 43% |
| Ba–Si | 3.375 | 1 | 0.0024 | 0.0031 | 0.0047 | 0.0065 | 0.0093 | 0.0122 | 42% |
| Ba–Si | 3.382 | 1 | 0.0024 | 0.0031 | 0.0046 | 0.0064 | 0.0092 | 0.0120 | 42% |
| Ba–Si | 3.499 | 1 | 0.0027 | 0.0037 | 0.0060 | 0.0084 | 0.0122 | 0.0160 | 33% |
| Ba–Si | 3.563 | 1 | 0.0029 | 0.0044 | 0.0072 | 0.0102 | 0.0149 | 0.0196 | 26% |
| Ba–Si | 3.563 | 1 | 0.0029 | 0.0045 | 0.0075 | 0.0107 | 0.0156 | 0.0206 | 25% |
| Ba–Si | 3.575 | 1 | 0.0030 | 0.0047 | 0.0078 | 0.0111 | 0.0163 | 0.0215 | 20% |
| Ba–Si | 3.576 | 1 | 0.0030 | 0.0047 | 0.0079 | 0.0112 | 0.0164 | 0.0217 | 19% |
| Ba–Si | 3.716 | 1 | 0.0033 | 0.0057 | 0.0099 | 0.0144 | 0.0211 | 0.0280 | 10% |
| Ba–Si | 3.796 | 1 | 0.0031 | 0.0051 | 0.0088 | 0.0126 | 0.0185 | 0.0244 | 11% |
| Ba–Si | 3.825 | 1 | 0.0026 | 0.0035 | 0.0054 | 0.0075 | 0.0108 | 0.0142 | 33% |
| Ba–Si | 3.849 | 1 | 0.0026 | 0.0035 | 0.0055 | 0.0077 | 0.0111 | 0.0146 | 32% |
| Ba–Si | 3.855 | 1 | 0.0027 | 0.0037 | 0.0058 | 0.0081 | 0.0117 | 0.0154 | 35% |
| Ba–Si | 3.867 | 1 | 0.0026 | 0.0036 | 0.0056 | 0.0079 | 0.0114 | 0.0151 | 36% |
| Ba–Si | 3.869 | 1 | 0.0027 | 0.0037 | 0.0059 | 0.0083 | 0.0120 | 0.0158 | 33% |
| Ba–Si | 3.888 | 1 | 0.0027 | 0.0039 | 0.0062 | 0.0088 | 0.0127 | 0.0168 | 29% |

Where a shell is narrow, a measurement sees its thermal σ² and the static variance of its lengths added together. By kind, and split at any gap of over 0.2 Å, these are:

| Pair | Contacts in the primitive cell | Mean length (Å) | Static variance (Å²) | Thermal σ² at 20 K (Å²) | At 300 K | Range of lengths (Å) | Range of σ² at 300 K |
| --- | --- | --- | --- | --- | --- | --- | --- |
| Si–O | 12 | 1.637 | 0.0009 | 0.0019 | 0.0020 | 1.598 to 1.671 | 0.0018 to 0.0022 |
| Ti–O from 1.75 Å | 4 | 1.766 | 0.0001 | 0.0020 | 0.0022 | 1.755 to 1.776 | 0.0021 to 0.0023 |
| Ti–O from 2.00 Å | 4 | 2.010 | 0.0001 | 0.0032 | 0.0049 | 1.998 to 2.018 | 0.0047 to 0.0051 |
| Ge–O | 12 | 1.766 | 0.0011 | 0.0018 | 0.0021 | 1.718 to 1.806 | 0.0018 to 0.0025 |
| Zr–O | 12 | 2.076 | 0.0003 | 0.0023 | 0.0033 | 2.054 to 2.118 | 0.0029 to 0.0036 |
| Ba–O | 143 | 2.962 | 0.0427 | 0.0056 | 0.0167 | 2.606 to 3.452 | 0.0078 to 0.0323 |
| Pb–O | 12 | 2.145 | 0.0005 | 0.0023 | 0.0035 | 2.120 to 2.186 | 0.0032 to 0.0037 |
| Ba–Si | 24 | 3.545 | 0.0509 | 0.0026 | 0.0083 | 3.213 to 3.888 | 0.0055 to 0.0144 |

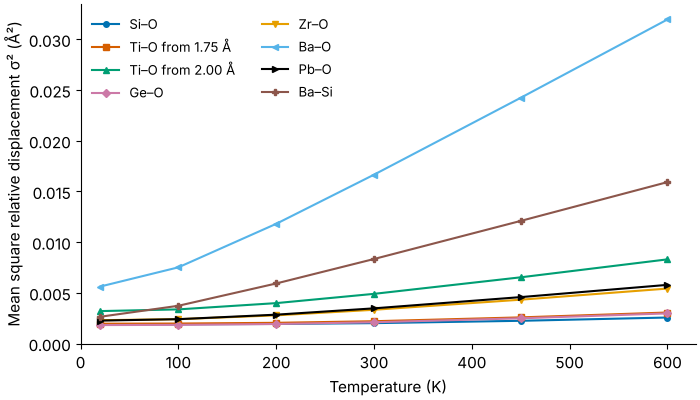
The mean σ² of each kind of near contact in F1. A stiff bond has a small value that rises slowly.

### Pair distribution

Every pair within 13.5 Å adds a Gaussian of variance σ² at its distance. With ρᵢⱼ(r) the pairs of two elements per Å and per atom, each counted from both of its atoms, ρ the atoms per Å³ and w an element's weight, G(r) = Σ wᵢ·wⱼ·ρᵢⱼ(r)/(⟨w⟩²·r) − 4πr·ρ. Here ρ = 1/14.251. For X-rays w is taken as the atomic number, and for neutrons it is the natural element's scattering length in pymatgen's table. That length is negative for Ti, whose pairs with the other elements give negative peaks. At 300 K, in 1/Å²:

| r (Å) | X-rays | neutrons |
| --- | --- | --- |
| 1.20 | −1.06 | −1.06 |
| 1.30 | −1.15 | −1.15 |
| 1.40 | −1.23 | −1.23 |
| 1.50 | −1.31 | −1.28 |
| 1.60 | −1.08 | −0.20 |
| 1.70 | −0.79 | 0.43 |
| 1.80 | −0.82 | 0.06 |
| 1.90 | −1.58 | −1.59 |
| 2.00 | −1.18 | −1.05 |
| 2.10 | 0.07 | 1.29 |
| 2.20 | −0.89 | −0.41 |
| 2.30 | −1.91 | −2.01 |
| 2.40 | −2.03 | −2.18 |
| 2.50 | −1.87 | −1.59 |
| 2.60 | −1.12 | 0.31 |
| 2.70 | −0.25 | 2.05 |
| 2.80 | 0.16 | 3.31 |
| 2.90 | 0.17 | 3.80 |
| 3.00 | −0.20 | 2.98 |
| 3.10 | −0.90 | 1.14 |
| 3.20 | −1.12 | −0.34 |
| 3.30 | −0.36 | −0.74 |
| 3.40 | 0.25 | −1.29 |
| 3.50 | 1.47 | −1.68 |
| 3.60 | 4.28 | −1.25 |
| 3.70 | 5.75 | −0.79 |
| 3.80 | 4.62 | −0.32 |
| 3.90 | 1.50 | −1.09 |
| 4.00 | −0.04 | −1.95 |
| 4.10 | 1.06 | −1.25 |
| 4.20 | 0.38 | −0.49 |
| 4.30 | −0.33 | −0.21 |
| 4.40 | 0.29 | 0.40 |
| 4.50 | −0.05 | 0.70 |
| 4.60 | −1.18 | 0.50 |
| 4.70 | −1.77 | 0.55 |
| 4.80 | −1.70 | 1.08 |
| 4.90 | −1.59 | 1.50 |
| 5.00 | −1.64 | 1.53 |
| 5.10 | −1.61 | 1.42 |
| 5.20 | −1.69 | 0.89 |
| 5.30 | −1.90 | −0.15 |
| 5.40 | −2.02 | −0.88 |
| 5.50 | −1.94 | −1.02 |
| 5.60 | −1.31 | −0.77 |
| 5.70 | −0.41 | −0.64 |
| 5.80 | 1.41 | −0.33 |
| 5.90 | 1.96 | 0.00 |
| 6.00 | −0.10 | −0.37 |
| 6.10 | −1.02 | −0.37 |
| 6.20 | −0.92 | −0.14 |
| 6.30 | −0.88 | 0.15 |
| 6.40 | −1.41 | −0.02 |
| 6.50 | −0.45 | 0.19 |
| 6.60 | 2.99 | 1.02 |
| 6.70 | 5.52 | 1.21 |
| 6.80 | 5.48 | 0.52 |
| 6.90 | 5.23 | −0.16 |
| 7.00 | 4.55 | −0.72 |
| 7.10 | 2.56 | −1.31 |
| 7.20 | 0.70 | −1.36 |
| 7.30 | −0.62 | −0.96 |
| 7.40 | −1.72 | −0.22 |
| 7.50 | −2.09 | 0.72 |
| 7.60 | −2.06 | 1.20 |
| 7.70 | −2.17 | 1.20 |
| 7.80 | −2.63 | 0.85 |
| 7.90 | −2.93 | 0.52 |
| 8.00 | −3.06 | −0.04 |

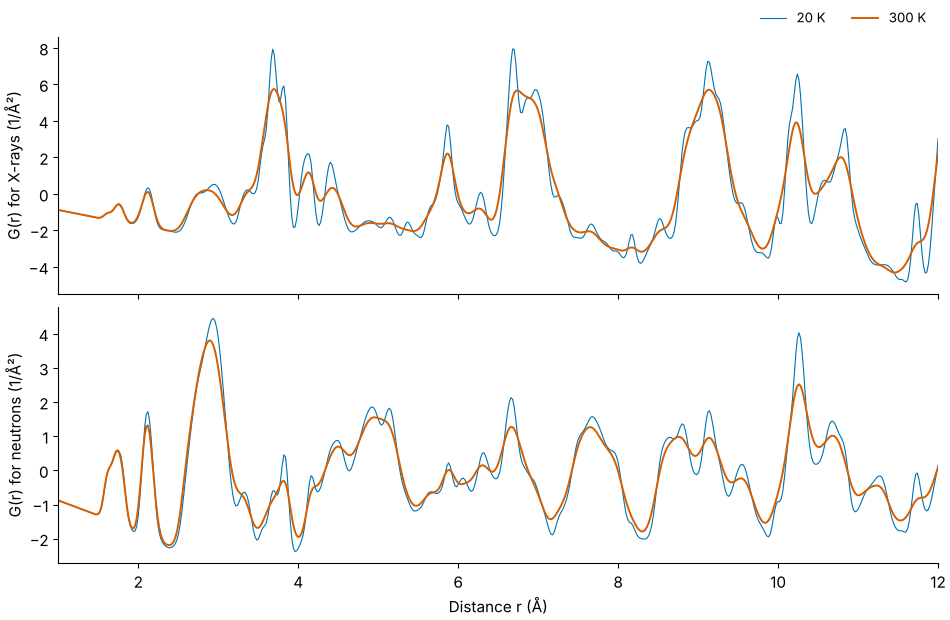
The reduced pair distribution function of F1 at 20 and 300 K, weighted for X-rays and for neutrons. The peaks' widths come from harmonic vibration alone, with no instrument's blur.

### Kinetic energies and isotopes

An atom's kinetic energy K is half of its share of every mode's energy, and its mean force constant is its mass times its mean square angular frequency. K exceeds the classical 3kT/2 by an amount that, when hot, goes as the force constant over the mass, so among one element's sites the stiffest draws the heavy isotopes most. Modes too soft to count elsewhere are given their classical energy here. For a nominal isotope one unit heavier than the element's mean mass m, whether or not it has one, ln β = (K/kT − 3/2)/(m + 1), to first order in the mass. For the first site below at 300 K that is (54.420/25.852 − 1.5)/(16.00 + 1) = 35.59×10⁻³. Between two phases at equilibrium the difference of their 1000 ln β is the vibrational part of the fractionation, per thousand. In the heaviest elements the nucleus's size matters more.

| Element | Atoms | Nearest neighbour (Å) | K at 20 K (meV) | K at 300 K | K at 600 K | Force constant (N/m) | 1000 ln β at 300 K | At 600 K |
| --- | --- | --- | --- | --- | --- | --- | --- | --- |
| O | 1 | 1.718 | 39.945 | 54.420 | 86.314 | 233 | 35.59 | 9.96 |
| O | 1 | 1.799 | 39.621 | 54.105 | 86.079 | 226 | 34.88 | 9.70 |
| O | 1 | 1.604 | 41.718 | 56.090 | 87.492 | 268 | 39.39 | 11.30 |
| O | 1 | 1.794 | 39.519 | 54.197 | 86.166 | 228 | 35.09 | 9.80 |
| O | 1 | 1.763 | 37.356 | 52.570 | 85.188 | 202 | 31.39 | 8.68 |
| O | 1 | 1.751 | 38.536 | 53.077 | 85.449 | 208 | 32.54 | 8.98 |
| O | 1 | 1.755 | 38.113 | 53.096 | 85.514 | 211 | 32.58 | 9.05 |
| O | 1 | 1.633 | 40.556 | 54.764 | 86.565 | 240 | 36.38 | 10.25 |
| O | 1 | 1.598 | 42.360 | 56.532 | 87.782 | 276 | 40.40 | 11.63 |
| O | 1 | 1.667 | 42.117 | 56.135 | 87.389 | 263 | 39.50 | 11.19 |
| O | 1 | 1.603 | 41.460 | 56.023 | 87.475 | 267 | 39.24 | 11.29 |
| O | 1 | 1.671 | 41.753 | 55.825 | 87.175 | 257 | 38.79 | 10.94 |
| O | 1 | 2.056 | 34.021 | 50.129 | 83.705 | 161 | 25.83 | 7.00 |
| O | 1 | 1.664 | 38.825 | 54.425 | 86.410 | 236 | 35.60 | 10.07 |
| O | 1 | 2.012 | 34.272 | 49.735 | 83.417 | 153 | 24.93 | 6.67 |
| O | 1 | 2.013 | 33.933 | 49.491 | 83.274 | 149 | 24.38 | 6.51 |
| O | 1 | 1.662 | 38.919 | 54.660 | 86.578 | 241 | 36.14 | 10.26 |
| O | 1 | 2.071 | 33.982 | 49.952 | 83.588 | 158 | 25.43 | 6.86 |
| O | 1 | 1.801 | 39.300 | 53.917 | 85.965 | 223 | 34.45 | 9.57 |
| O | 1 | 1.718 | 39.868 | 54.378 | 86.290 | 232 | 35.50 | 9.94 |
| O | 1 | 1.786 | 39.916 | 54.635 | 86.457 | 237 | 36.08 | 10.13 |
| O | 1 | 1.604 | 41.560 | 56.005 | 87.444 | 266 | 39.20 | 11.25 |
| O | 1 | 1.749 | 38.700 | 53.190 | 85.519 | 210 | 32.80 | 9.06 |
| O | 1 | 1.771 | 37.314 | 52.422 | 85.082 | 199 | 31.05 | 8.56 |
| O | 1 | 1.755 | 38.377 | 52.906 | 85.338 | 205 | 32.15 | 8.85 |
| O | 1 | 1.776 | 37.354 | 52.381 | 85.046 | 197 | 30.95 | 8.52 |
| O | 1 | 1.794 | 39.750 | 54.353 | 86.261 | 231 | 35.44 | 9.90 |
| O | 1 | 1.604 | 41.914 | 56.141 | 87.515 | 268 | 39.51 | 11.33 |
| O | 1 | 1.806 | 39.539 | 53.891 | 85.929 | 221 | 34.39 | 9.53 |
| O | 1 | 1.721 | 39.825 | 54.275 | 86.217 | 230 | 35.26 | 9.85 |
| O | 1 | 1.662 | 38.382 | 54.338 | 86.379 | 236 | 35.41 | 10.04 |
| O | 1 | 2.069 | 34.263 | 50.152 | 83.707 | 161 | 25.88 | 7.00 |
| O | 1 | 1.998 | 34.229 | 49.730 | 83.418 | 153 | 24.92 | 6.67 |
| O | 1 | 2.018 | 33.923 | 49.557 | 83.319 | 150 | 24.53 | 6.56 |
| O | 1 | 2.064 | 34.126 | 50.200 | 83.747 | 162 | 25.99 | 7.04 |
| O | 1 | 1.667 | 38.421 | 54.190 | 86.262 | 232 | 35.07 | 9.91 |
| Si | 1 | 1.604 | 54.143 | 64.577 | 92.584 | 715 | 34.31 | 9.99 |
| Si | 1 | 1.603 | 53.506 | 63.898 | 92.097 | 689 | 33.41 | 9.67 |
| Si | 1 | 1.598 | 54.210 | 64.625 | 92.632 | 718 | 34.38 | 10.02 |
| Ti | 1 | 1.763 | 31.119 | 48.988 | 83.127 | 438 | 8.08 | 2.21 |
| Ti | 1 | 1.755 | 31.072 | 48.906 | 83.084 | 435 | 8.02 | 2.19 |
| Ge | 1 | 1.718 | 27.863 | 47.425 | 82.279 | 564 | 4.54 | 1.24 |
| Ge | 1 | 1.718 | 27.971 | 47.488 | 82.316 | 568 | 4.58 | 1.25 |
| Ge | 1 | 1.721 | 27.597 | 47.272 | 82.189 | 553 | 4.46 | 1.22 |
| Zr | 1 | 2.054 | 22.836 | 43.935 | 80.238 | 394 | 2.16 | 0.56 |
| Zr | 1 | 2.060 | 22.755 | 43.901 | 80.219 | 391 | 2.15 | 0.56 |
| Ba | 1 | 2.618 | 8.969 | 39.613 | 77.979 | 93 | 0.23 | 0.06 |
| Ba | 1 | 2.704 | 10.635 | 39.914 | 78.133 | 126 | 0.32 | 0.08 |
| Ba | 1 | 2.624 | 8.954 | 39.607 | 77.976 | 92 | 0.23 | 0.06 |
| Ba | 1 | 2.686 | 10.470 | 39.881 | 78.116 | 123 | 0.31 | 0.08 |
| Ba | 1 | 2.680 | 9.846 | 39.770 | 78.059 | 110 | 0.28 | 0.07 |
| Ba | 1 | 2.689 | 10.007 | 39.802 | 78.075 | 114 | 0.29 | 0.07 |
| Ba | 1 | 2.704 | 10.567 | 39.897 | 78.123 | 124 | 0.31 | 0.08 |
| Ba | 1 | 2.606 | 9.059 | 39.626 | 77.986 | 94 | 0.24 | 0.06 |
| Ba | 1 | 2.708 | 10.731 | 39.928 | 78.140 | 128 | 0.32 | 0.08 |
| Ba | 1 | 2.643 | 8.908 | 39.591 | 77.968 | 90 | 0.23 | 0.06 |
| Ba | 1 | 2.659 | 10.007 | 39.800 | 78.074 | 113 | 0.29 | 0.07 |
| Ba | 1 | 2.694 | 10.095 | 39.817 | 78.083 | 115 | 0.29 | 0.07 |
| Pb | 1 | 2.130 | 14.182 | 40.963 | 78.680 | 373 | 0.41 | 0.10 |
| Pb | 1 | 2.120 | 14.168 | 40.967 | 78.682 | 374 | 0.41 | 0.10 |

## Limits

The motion is harmonic, so the peaks are symmetric. These values have no error bar of their own. No separate long-range electric term is added to the phonons, so the splitting of longitudinal from transverse optical modes is missing at Γ and rough near it. The list of Ti–O contacts stops at a gap after 2.018 Å. The next, at 2.360 Å, is still a close one, so the count doesn't give the coordination number. The Ba–O shell has no clear end, as the next distance after 3.452 Å is 3.520 Å.
